# The orderings of Th4Sc2Pd2O13 on framework F3

The nominal charges in Th4Sc2Pd2O13 are Th +4, Sc +3, Pd +2 and O -2. This lists ways in which its elements can be arranged on one framework, each relaxed, atoms and cell together. These energies come from the open learned potential PET-OMat (pet-omat-s v1.0.0), an open potential that learned PBE, not from DFT, and are for static structures at zero pressure.

Framework F3 was taken from state S5. In its cell of 63 atoms, Sc and Th share sites, which gives 18564 arrangements. With the shared sites taken as alike it has space group P1, and 1 symmetry operations map the cell on itself. 223 distinct ones were relaxed. A lattice cluster expansion proposed most of them, by importance sampling, but every energy is the potential's own. In 1 the atoms left the framework as they relaxed.

The mean cell, in Å and degrees: a 3.901, b 12.945, c 18.659, α 107.0, β 90.1, γ 98.6
Its other atoms, in fractional coordinates:
Pd 0.272 0.008 0.408
Pd 0.922 0.321 0.259
Pd 0.607 0.682 0.742
Pd 0.259 0.990 0.591
Pd 0.934 0.345 0.078
Pd 0.590 0.651 0.921
O 0.113 0.155 0.410
O 0.614 0.180 0.261
O 0.685 0.310 0.163
O 0.771 0.599 0.374
O 0.851 0.742 0.294
O 0.139 0.328 0.361
O 0.661 0.286 0.526
O 0.197 0.472 0.272
O 0.486 0.006 0.307
O 0.910 0.889 0.209
O 0.398 0.856 0.393
O 0.691 0.447 0.457
O 0.034 0.051 0.139
O 0.441 0.825 0.746
O 0.955 0.846 0.586
O 0.024 0.000 0.499
O 0.112 0.257 0.706
O 0.199 0.401 0.626
O 0.457 0.986 0.691
O 0.987 0.946 0.861
O 0.546 0.141 0.610
O 0.813 0.687 0.643
O 0.240 0.559 0.552
O 0.745 0.531 0.724
O 0.005 0.106 0.790
O 0.361 0.712 0.476
O 0.767 0.494 0.102
O 0.278 0.502 0.898
O 0.366 0.679 0.835
O 0.445 0.929 0.041
O 0.516 0.066 0.956
O 0.782 0.621 0.014
O 0.316 0.626 0.199
O 0.873 0.804 0.948
O 0.155 0.382 0.987
O 0.559 0.231 0.886
O 0.071 0.192 0.048
O 0.348 0.767 0.112
O 0.688 0.374 0.800
The shared sites:
1 0.025 0.070 0.263
2 0.529 0.123 0.087
3 0.252 0.526 0.417
4 0.406 0.811 0.255
5 0.619 0.268 0.404
6 0.088 0.214 0.574
7 0.345 0.737 0.598
8 0.862 0.788 0.427
9 0.587 0.185 0.745
10 0.731 0.478 0.586
11 0.953 0.927 0.738
12 0.415 0.875 0.909
13 0.687 0.408 0.926
14 0.217 0.452 0.759
15 0.919 0.856 0.078
16 0.069 0.136 0.918
17 0.284 0.587 0.074
18 0.762 0.554 0.244

Each line gives the elements on the shared sites in that order, the space group before relaxing if it isn't P1, the number of arrangements that symmetry makes the same as this one, the relaxed volume in Å³/atom, and the energy in meV per atom above the lowest state of Th4Sc2Pd2O13 that the search found. These are the 100 lowest of the 223, in no order.

Th Sc Th Th Sc Sc Th Th Th Th Sc Sc Th Th Th Th Sc Th, ×1, 13.91, +34.6
Sc Th Sc Th Th Th Sc Th Th Th Sc Th Th Th Sc Th Sc Th, ×1, 13.81, +25.9
Sc Th Th Th Th Sc Sc Th Th Th Sc Th Sc Th Th Th Sc Th, ×1, 13.79, +14.2
Th Th Th Th Sc Sc Sc Th Th Th Sc Th Th Th Sc Th Sc Th, ×1, 13.87, +33.6
Th Th Sc Th Sc Th Sc Th Th Th Sc Th Sc Th Th Th Sc Th, ×1, 13.74, +13.5
Sc Th Sc Sc Th Th Sc Th Th Th Sc Th Th Th Th Th Sc Th, ×1, 13.84, +26.3
Sc Th Th Th Th Th Th Th Th Sc Th Sc Sc Sc Th Th Sc Th, ×1, 13.99, +49.6
Sc Th Th Th Sc Sc Th Th Th Th Sc Th Sc Th Th Th Sc Th, ×1, 13.76, +13.6
Sc Sc Th Th Sc Th Sc Th Th Sc Th Th Sc Th Th Th Th Th, ×1, 13.89, +26.6
Th Th Th Th Sc Th Sc Th Th Th Sc Sc Sc Th Th Th Sc Th, ×1, 13.76, +24.2
Sc Sc Th Th Sc Th Sc Th Th Th Sc Th Th Th Th Th Sc Th, ×1, 13.77, +20.3
Th Th Th Th Sc Th Th Th Sc Th Sc Sc Sc Th Th Th Th Sc, ×1, 14.01, +46.1
Th Th Th Sc Sc Th Sc Th Th Th Sc Th Sc Th Th Th Sc Th, ×1, 13.76, +21.5
Th Th Th Th Sc Th Sc Th Th Th Sc Th Sc Th Sc Th Sc Th, ×1, 13.74, +16.7
Sc Th Th Th Sc Th Th Sc Th Th Sc Th Sc Th Th Th Sc Th, ×1, 13.79, +14.2
Sc Th Th Th Th Th Sc Sc Sc Th Th Th Sc Sc Th Th Th Th, ×1, 14.02, +37.4
Sc Th Sc Th Th Th Sc Th Th Th Sc Th Th Th Sc Sc Th Th, ×1, 14.03, +47.7
Sc Th Th Th Th Th Sc Sc Th Th Sc Th Sc Th Th Th Sc Th, ×1, 13.76, +13.7
Sc Th Sc Th Sc Th Sc Th Th Th Th Th Sc Th Th Th Sc Th, ×1, 13.71, +18.6
Sc Th Th Th Th Th Th Th Th Sc Sc Th Sc Th Th Th Sc Sc, ×1, 13.88, +32.7
Sc Th Th Th Sc Th Sc Th Th Th Th Sc Sc Th Th Th Sc Th, ×1, 13.79, +14.2
Th Sc Th Th Sc Th Sc Th Th Th Sc Th Sc Th Th Th Sc Th, ×1, 13.79, +14.2
Sc Th Th Th Sc Th Th Th Sc Th Sc Th Sc Th Th Sc Th Th, ×1, 13.89, +22.9
Sc Th Th Th Sc Th Sc Th Th Th Sc Sc Th Th Th Th Sc Th, ×1, 13.75, +22.8
Th Th Th Sc Sc Th Sc Th Sc Th Sc Th Th Th Th Th Sc Th, ×1, 13.79, +29.1
Th Th Th Sc Sc Th Sc Th Th Th Sc Th Sc Sc Th Th Th Th, ×1, 13.89, +30.0
Sc Th Th Sc Sc Th Sc Th Th Th Sc Th Th Th Th Th Sc Th, ×1, 13.73, +14.8
Sc Th Th Th Sc Th Sc Th Th Th Sc Th Th Th Sc Th Sc Th, ×1, 13.76, +10.7
Sc Th Th Th Sc Th Th Th Sc Th Sc Th Sc Th Th Th Sc Th, ×1, 13.76, +10.7
Sc Th Th Th Sc Th Sc Th Th Th Th Th Sc Th Sc Th Sc Th, ×1, 13.75, +13.9
Sc Th Th Sc Sc Th Sc Th Th Th Th Th Sc Th Th Th Sc Th, ×1, 13.73, +15.5
Sc Th Th Th Sc Th Sc Th Th Th Sc Th Sc Th Th Th Sc Th, ×1, 13.66, 0.0
Th Th Th Th Sc Th Sc Th Sc Th Sc Th Sc Th Th Th Sc Th, ×1, 13.72, +15.6
Sc Th Th Sc Sc Th Th Th Sc Th Th Th Sc Th Th Th Sc Th, ×1, 13.86, +47.0
Th Th Sc Th Th Sc Sc Th Th Th Sc Th Sc Th Th Th Sc Th, ×1, 13.80, +45.1
Sc Th Th Sc Th Th Th Th Th Th Sc Th Sc Th Sc Th Sc Th, ×1, 13.84, +26.1
Sc Th Th Th Sc Th Sc Sc Th Th Sc Th Th Th Th Th Sc Th, ×1, 13.76, +23.2
Sc Th Th Th Sc Th Sc Sc Th Th Th Th Sc Th Th Th Sc Th, ×1, 13.73, +21.7
Sc Th Th Th Th Sc Th Th Th Th Sc Sc Sc Th Th Th Th Sc, ×1, 14.00, +36.2
Th Th Th Sc Th Sc Th Th Th Th Sc Th Sc Sc Sc Th Th Th, ×1, 14.09, +45.5
Sc Th Th Th Sc Th Sc Th Th Th Sc Th Sc Th Th Sc Th Th, ×1, 13.76, +10.7
Sc Th Th Th Th Th Th Th Sc Th Sc Th Th Sc Th Sc Sc Th, ×1, 13.94, +37.7
Sc Th Th Sc Th Th Th Th Th Th Sc Th Sc Th Sc Sc Th Th, ×1, 13.90, +34.4
Sc Sc Th Th Sc Th Th Th Th Th Sc Th Sc Th Th Th Sc Th, ×1, 13.76, +23.2
Sc Th Th Sc Sc Th Th Th Th Th Sc Th Sc Th Th Th Sc Th, ×1, 13.73, +13.4
Sc Th Th Th Sc Sc Th Th Th Sc Th Sc Sc Th Th Th Th Th, ×1, 13.97, +45.4
Sc Th Th Th Sc Th Sc Th Sc Th Th Th Sc Th Th Th Sc Th, ×1, 13.76, +21.5
Sc Th Th Th Sc Th Th Th Th Th Sc Th Sc Th Sc Th Sc Th, ×1, 13.73, +16.3
Sc Th Th Th Sc Th Th Th Th Th Sc Th Th Th Th Sc Sc Sc, ×1, 13.88, +29.3
Sc Th Th Th Sc Th Sc Th Sc Th Sc Th Th Th Th Th Sc Th, ×1, 13.74, +16.7
Th Sc Th Th Sc Th Th Th Th Th Sc Th Sc Th Sc Th Th Sc, ×1, 13.96, +33.3
Sc Th Th Th Th Th Sc Th Th Th Sc Th Sc Th Sc Th Sc Th, ×1, 13.73, +14.8
Sc Th Th Th Sc Th Sc Th Sc Sc Th Th Sc Th Th Th Th Th, ×1, 13.82, +23.1
Th Th Th Th Sc Sc Sc Th Th Th Sc Th Sc Th Th Th Sc Th, ×1, 13.73, +21.6
Sc Th Sc Th Th Th Sc Th Th Th Sc Th Sc Th Th Th Sc Th, ×1, 13.69, +22.3
Sc Th Th Th Sc Th Th Th Th Sc Sc Sc Sc Th Th Th Th Th, ×1, 13.89, +35.9
Sc Th Th Th Th Th Th Th Th Sc Sc Th Sc Sc Th Sc Th Th, ×1, 14.01, +35.1
Sc Th Sc Th Sc Th Th Sc Th Th Sc Th Th Th Th Th Sc Th, ×1, 13.84, +29.8
Th Th Th Sc Sc Th Sc Th Th Th Th Sc Sc Th Th Th Sc Th, ×1, 13.86, +34.8
Th Th Sc Sc Sc Th Th Th Th Th Sc Th Sc Th Sc Th Th Th, ×1, 13.97, +35.4
Sc Th Th Th Sc Sc Sc Th Th Th Sc Th Sc Th Th Th Th Th, ×1, 13.76, +23.1
Sc Th Th Th Sc Th Sc Th Th Th Sc Th Th Th Th Sc Sc Th, ×1, 13.78, +18.5
Sc Th Th Th Th Th Sc Th Th Th Th Sc Sc Sc Th Th Sc Th, ×1, 13.96, +33.9
Th Th Th Th Th Th Sc Th Th Th Sc Th Sc Th Sc Sc Sc Th, ×1, 13.94, +47.6
Th Th Th Sc Sc Th Th Th Th Th Sc Th Sc Th Th Sc Sc Th, ×1, 13.78, +25.2
Th Th Th Th Sc Th Sc Th Th Th Sc Th Sc Sc Th Th Sc Th, ×1, 13.75, +23.4
Th Sc Th Th Sc Th Th Th Th Th Sc Th Th Sc Sc Th Th Sc, ×1, 14.05, +49.9
Th Th Th Th Sc Sc Th Th Th Th Sc Th Th Th Sc Sc Sc Th, ×1, 13.96, +34.8
Th Th Th Th Sc Th Sc Sc Th Th Sc Th Th Th Th Sc Sc Th, ×1, 13.87, +31.4
Sc Sc Th Th Th Th Sc Th Th Sc Th Th Sc Sc Th Th Th Th, ×1, 13.91, +34.5
Sc Th Th Th Th Th Sc Th Th Th Sc Th Sc Th Th Th Sc Sc, ×1, 13.76, +23.3
Sc Sc Th Th Sc Th Th Th Sc Th Sc Th Sc Th Th Th Th Th, ×1, 13.85, +30.9
Th Th Th Th Sc Th Sc Th Th Th Sc Th Th Th Sc Th Sc Sc, ×1, 13.93, +32.2
Th Th Th Th Sc Th Sc Th Th Th Sc Th Sc Th Th Sc Sc Th, ×1, 13.75, +13.9
Sc Th Th Th Sc Th Th Th Th Th Sc Th Sc Th Th Th Sc Sc, ×1, 13.72, +26.2
Th Th Th Th Sc Th Sc Sc Th Sc Th Th Sc Th Th Sc Th Th, ×1, 13.96, +38.7
Sc Th Th Th Sc Th Sc Th Sc Th Sc Th Sc Th Th Th Th Th, ×1, 13.73, +14.8
Sc Sc Th Th Sc Th Th Th Sc Th Th Th Th Th Th Sc Sc Th, ×1, 14.04, +46.7
Th Th Th Th Sc Sc Sc Th Th Th Sc Th Th Th Th Sc Sc Th, ×1, 13.85, +26.4
Sc Th Th Th Sc Th Th Sc Th Th Sc Th Th Th Th Sc Th Sc, ×1, 14.13, +50.1
Sc Th Th Th Sc Th Th Sc Th Sc Th Th Sc Th Th Th Sc Th, ×1, 13.81, +44.9
Sc Th Th Th Th Th Sc Th Th Sc Sc Th Sc Th Th Th Sc Th, ×1, 13.73, +21.5
Th Th Th Sc Sc Th Sc Th Th Sc Sc Th Th Th Th Th Sc Th, ×1, 13.78, +25.7
Sc Th Th Th Sc Th Th Th Th Sc Sc Th Sc Th Th Th Sc Th, ×1, 13.69, +22.3
Th Th Th Sc Sc Th Sc Th Th Sc Th Th Sc Th Th Th Sc Th, ×1, 13.84, +23.2
Sc Th Sc Th Sc Th Sc Th Sc Th Sc Th Th Th Th Th Th Th, ×1, 13.79, +45.7
Th Th Sc Sc Th Th Sc Th Th Th Th Th Sc Sc Th Th Sc Th, ×1, 14.00, +48.1
Sc Th Th Th Sc Th Th Th Th Th Sc Th Sc Th Th Sc Sc Th, ×1, 13.73, +14.8
Th Th Th Th Sc Th Sc Th Th Th Sc Th Sc Th Th Th Sc Sc, ×1, 13.77, +21.9
Th Th Th Sc Th Th Sc Th Sc Th Sc Th Th Th Th Th Sc Sc, ×1, 14.01, +50.2
Sc Th Th Th Th Th Sc Th Th Th Sc Th Sc Th Th Sc Sc Th, ×1, 13.73, +16.2
Sc Th Th Th Th Th Sc Th Th Th Sc Th Sc Sc Th Th Sc Th, ×1, 13.72, +26.0
Sc Th Th Sc Sc Th Sc Th Th Th Sc Th Sc Th Th Th Th Th, ×1, 13.74, +16.6
Sc Th Th Th Sc Th Sc Th Th Th Sc Th Sc Th Sc Th Th Th, ×1, 13.78, +18.5
Sc Th Th Th Sc Th Th Th Th Th Sc Th Sc Sc Th Th Sc Th, ×1, 13.79, +22.5
Th Th Th Th Sc Th Sc Th Sc Th Sc Th Th Th Th Sc Th Sc, ×1, 13.99, +46.9
Th Sc Th Th Sc Th Sc Th Th Sc Th Th Sc Th Th Th Sc Th, ×1, 13.87, +25.7
Sc Th Th Th Sc Sc Th Th Th Th Sc Th Th Sc Th Th Sc Th, ×1, 13.81, +38.0
Th Th Th Th Sc Sc Th Th Sc Th Sc Th Th Sc Th Th Sc Th, ×1, 13.91, +34.6
Th Th Th Th Sc Th Th Th Th Sc Sc Sc Th Th Sc Th Sc Th, ×1, 13.95, +36.8

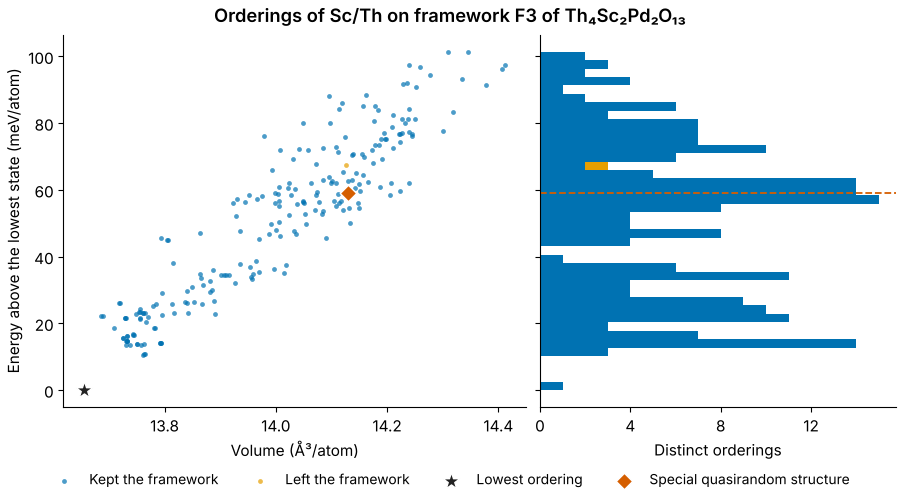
A sample of 223 orderings of Sc/Th in the 63-atom cell of framework F3, weighted towards low energies, lies from 0.0 to +101.4 meV/atom once relaxed. The special quasirandom structure lies at +59.1. In 1 the atoms left the framework.
